# Raman spectrum: Ce3Sc5Al8O24, polymorph F1

The nominal charges in Ce3Sc5Al8O24 are Ce +3, Sc +3, Al +3 and O -2.

The state of this polymorph that was run is S1.

## The Raman tensors

A vibration scatters light if it changes the polarisability. The modes are from r²SCAN+rVV10 with a Hubbard U of 3.66 eV on Ce. Each allowed mode was frozen in, by 0.03 Å for the atom that moves most and in both senses, and ε∞ was calculated for both in HSE06, in our DFT code, on a mesh of 3×2×2 k-points. The slope of the polarisability is V/4π times that of ε∞, and was averaged over the symmetry. This took the place of third-order perturbation theory, which was used only without spin.

The log of the vibrations tells of the spins and the U.

Our DFT code returned these values of ε∞, as xx, yy, zz, yz, xz and xy, with the normal coordinate Q in Å √amu:

| cm⁻¹ | Symmetry | Q | At +Q | At −Q |
| --- | --- | --- | --- | --- |
| 77.6 | A | 0.6021 | 3.337156 3.426960 3.447807 0.087822 0.050054 -0.053631 | 3.336525 3.425939 3.449501 0.087464 0.050416 -0.053780 |
| 91.1 | A | 0.5084 | 3.336637 3.425910 3.449160 0.088067 0.049821 -0.053661 | 3.336603 3.426731 3.447592 0.087043 0.050645 -0.053974 |
| 96.4 | A | 0.6367 | 3.338083 3.425365 3.448661 0.086769 0.051394 -0.054663 | 3.335589 3.427263 3.448234 0.088674 0.049144 -0.052960 |
| 105.1 | A | 0.4837 | 3.334400 3.427023 3.449629 0.089796 0.048006 -0.054048 | 3.338917 3.425500 3.447275 0.085640 0.052526 -0.053478 |
| 111.1 | A | 0.3202 | 3.337282 3.425364 3.449312 0.088847 0.049885 -0.053516 | 3.335740 3.427263 3.447502 0.086489 0.050651 -0.054187 |
| 117.5 | A | 0.3728 | 3.333475 3.420807 3.445659 0.086601 0.047726 -0.053781 | 3.339585 3.432265 3.451193 0.088956 0.052785 -0.053614 |
| 119.9 | A | 0.5394 | 3.336195 3.421798 3.448164 0.086786 0.049667 -0.053454 | 3.337037 3.431331 3.448136 0.087932 0.050487 -0.054542 |
| 125.4 | A | 0.6357 | 3.337399 3.422668 3.449321 0.086218 0.050978 -0.053638 | 3.335703 3.430315 3.445395 0.087045 0.048459 -0.055627 |
| 136.1 | A | 0.5387 | 3.335886 3.425321 3.448090 0.087789 0.049128 -0.054083 | 3.337252 3.427811 3.448836 0.088117 0.051473 -0.053415 |
| 140.5 | A | 0.6673 | 3.334896 3.425916 3.448819 0.085583 0.048366 -0.054335 | 3.338375 3.427670 3.448632 0.090218 0.052115 -0.053074 |
| 145.1 | A | 0.4236 | 3.335485 3.428512 3.447685 0.087236 0.051350 -0.053395 | 3.337881 3.424085 3.449099 0.088006 0.049197 -0.054188 |
| 154.7 | A | 0.4754 | 3.337923 3.424614 3.444957 0.087183 0.050518 -0.053803 | 3.335135 3.428726 3.451848 0.088117 0.049697 -0.054038 |
| 159.2 | A | 0.4420 | 3.337647 3.428159 3.450326 0.088437 0.050200 -0.055019 | 3.335432 3.426118 3.446738 0.087833 0.050145 -0.052051 |
| 164.8 | A | 0.5131 | 3.335658 3.425921 3.448338 0.086004 0.050040 -0.054215 | 3.337848 3.427651 3.447952 0.089021 0.050123 -0.053483 |
| 166.2 | A | 0.4244 | 3.337737 3.428642 3.450472 0.089134 0.050281 -0.054943 | 3.335188 3.425645 3.445972 0.086051 0.049596 -0.052631 |
| 170.3 | A | 0.4206 | 3.336462 3.425878 3.449517 0.086719 0.049538 -0.054693 | 3.336610 3.427536 3.446999 0.088405 0.050581 -0.053271 |
| 178.9 | A | 0.4074 | 3.338194 3.426485 3.449015 0.086929 0.051119 -0.054174 | 3.335108 3.426102 3.447940 0.088052 0.049105 -0.053660 |
| 182.0 | A | 0.3562 | 3.336754 3.429510 3.449073 0.088712 0.050219 -0.054102 | 3.336120 3.423697 3.447565 0.086718 0.049920 -0.053867 |
| 194.7 | A | 0.5470 | 3.335408 3.431590 3.449057 0.089576 0.049830 -0.053688 | 3.338196 3.420590 3.447482 0.084924 0.050382 -0.054678 |
| 203.5 | A | 0.4312 | 3.336492 3.428172 3.449145 0.090059 0.051030 -0.052631 | 3.337094 3.425084 3.448240 0.085781 0.049631 -0.054712 |
| 204.6 | A | 0.3886 | 3.338260 3.425195 3.448882 0.086859 0.051204 -0.053327 | 3.335146 3.427574 3.447721 0.087876 0.049204 -0.054620 |
| 220.4 | A | 0.3785 | 3.336239 3.429404 3.449576 0.089249 0.050961 -0.053214 | 3.337275 3.424005 3.447703 0.086434 0.049614 -0.054196 |
| 223.9 | A | 0.3708 | 3.336639 3.426903 3.448571 0.087533 0.050657 -0.053122 | 3.336893 3.426380 3.448652 0.088073 0.050017 -0.054235 |
| 226.8 | A | 0.5514 | 3.332219 3.423794 3.447191 0.090509 0.046489 -0.051486 | 3.341731 3.429379 3.450351 0.084621 0.054229 -0.056317 |
| 235.2 | A | 0.3372 | 3.338351 3.425911 3.447964 0.088337 0.050614 -0.053300 | 3.335118 3.426542 3.449431 0.087116 0.050057 -0.054482 |
| 239.6 | A | 0.3872 | 3.336932 3.430585 3.449333 0.089230 0.050778 -0.053258 | 3.336003 3.423429 3.447232 0.085951 0.049175 -0.054638 |
| 243.2 | A | 0.3828 | 3.336465 3.428337 3.447766 0.088333 0.049354 -0.054365 | 3.337161 3.424892 3.449553 0.087106 0.051254 -0.053226 |
| 248.8 | A | 0.3631 | 3.336665 3.430239 3.449452 0.090196 0.050625 -0.052534 | 3.336798 3.422850 3.447907 0.086046 0.049929 -0.054887 |
| 254.0 | A | 0.4376 | 3.333706 3.431812 3.450139 0.093567 0.050685 -0.053648 | 3.339549 3.422837 3.446914 0.082469 0.049643 -0.053615 |
| 256.5 | A | 0.4177 | 3.338665 3.428177 3.446904 0.085880 0.049643 -0.052087 | 3.334656 3.423982 3.450077 0.089279 0.050780 -0.056018 |
| 268.3 | A | 0.4919 | 3.337652 3.429628 3.448423 0.087733 0.050436 -0.051845 | 3.336310 3.423014 3.449047 0.087846 0.050372 -0.055508 |
| 272.0 | A | 0.2864 | 3.337744 3.425962 3.448366 0.085642 0.050767 -0.053525 | 3.335531 3.426805 3.448519 0.089661 0.049828 -0.054207 |
| 273.6 | A | 0.3139 | 3.335973 3.427375 3.448035 0.089184 0.049814 -0.052705 | 3.337535 3.425365 3.449205 0.086321 0.050811 -0.054855 |
| 277.2 | A | 0.2857 | 3.335278 3.426729 3.448529 0.087914 0.050459 -0.053672 | 3.338139 3.426327 3.448522 0.087424 0.050128 -0.053885 |
| 285.1 | A | 0.4575 | 3.330727 3.428212 3.450417 0.088168 0.049637 -0.053294 | 3.342901 3.426467 3.447082 0.088126 0.050747 -0.054140 |
| 289.1 | A | 0.3964 | 3.336897 3.427393 3.448320 0.088476 0.050273 -0.054079 | 3.336702 3.426342 3.448910 0.086630 0.050113 -0.053534 |
| 290.0 | A | 0.4831 | 3.341072 3.426290 3.446986 0.088514 0.050030 -0.052252 | 3.332652 3.427351 3.450355 0.086165 0.050533 -0.055431 |
| 294.0 | A | 0.3275 | 3.336321 3.428031 3.450218 0.087148 0.050806 -0.052949 | 3.336847 3.424931 3.446358 0.087867 0.049554 -0.055138 |
| 294.3 | A | 0.3893 | 3.334472 3.426006 3.447965 0.088722 0.050214 -0.053433 | 3.338738 3.427271 3.448866 0.086481 0.050154 -0.054542 |
| 298.1 | A | 0.2878 | 3.336405 3.431021 3.450032 0.087004 0.049588 -0.053487 | 3.336835 3.422029 3.446747 0.088225 0.050806 -0.054298 |
| 300.6 | A | 0.2754 | 3.339583 3.428187 3.448794 0.088673 0.049867 -0.053611 | 3.333645 3.424740 3.448289 0.086757 0.050713 -0.054039 |
| 306.1 | A | 0.3492 | 3.333232 3.430618 3.450686 0.086282 0.049487 -0.053055 | 3.340065 3.423101 3.446000 0.089085 0.050849 -0.054473 |
| 309.3 | A | 0.3145 | 3.339193 3.426940 3.449587 0.087083 0.050343 -0.054212 | 3.334002 3.426141 3.447391 0.088425 0.050260 -0.053377 |
| 313.8 | A | 0.6305 | 3.328682 3.428750 3.453925 0.084627 0.051380 -0.051735 | 3.344928 3.425529 3.442508 0.090990 0.048751 -0.056214 |
| 318.2 | A | 0.5636 | 3.337600 3.425294 3.446115 0.087480 0.050607 -0.053880 | 3.336952 3.429514 3.451648 0.088087 0.050033 -0.053344 |
| 321.8 | A | 0.4147 | 3.336052 3.423340 3.447302 0.087823 0.050053 -0.053394 | 3.337796 3.430292 3.450022 0.087688 0.050520 -0.054138 |
| 326.4 | A | 0.3882 | 3.339444 3.426116 3.451928 0.089558 0.050456 -0.051607 | 3.334445 3.427132 3.445240 0.085839 0.050194 -0.055930 |
| 329.1 | A | 0.4045 | 3.339439 3.420085 3.446276 0.088364 0.051853 -0.055404 | 3.333797 3.434204 3.450477 0.087248 0.048518 -0.052319 |
| 333.7 | A | 0.3491 | 3.342996 3.427133 3.452272 0.089132 0.050924 -0.051320 | 3.330510 3.426498 3.444346 0.086268 0.049559 -0.056303 |
| 337.6 | A | 0.3268 | 3.335450 3.420383 3.443829 0.086941 0.053165 -0.054952 | 3.338147 3.432795 3.453761 0.088823 0.047583 -0.052441 |
| 342.5 | A | 0.4268 | 3.334888 3.428149 3.449262 0.084271 0.051526 -0.054103 | 3.338647 3.424970 3.448513 0.091535 0.049175 -0.053157 |
| 344.9 | A | 0.3408 | 3.338439 3.424208 3.447497 0.088640 0.050280 -0.053333 | 3.334687 3.429562 3.449480 0.086946 0.050005 -0.054472 |
| 349.0 | A | 0.3110 | 3.340995 3.428067 3.452251 0.085990 0.050248 -0.053676 | 3.332363 3.424728 3.444952 0.089421 0.050234 -0.053896 |
| 351.9 | A | 0.3451 | 3.336737 3.428528 3.451185 0.087339 0.052248 -0.052776 | 3.336254 3.424926 3.445495 0.087983 0.047948 -0.054827 |
| 357.5 | A | 0.2883 | 3.330588 3.422877 3.447883 0.086977 0.050237 -0.053082 | 3.342912 3.429688 3.449118 0.088304 0.050282 -0.054761 |
| 361.0 | A | 0.3191 | 3.333763 3.422774 3.445271 0.089460 0.050083 -0.053250 | 3.339555 3.430125 3.451718 0.085855 0.050410 -0.054277 |
| 366.0 | A | 0.3649 | 3.336422 3.430242 3.454489 0.084508 0.051037 -0.052289 | 3.337339 3.423348 3.442933 0.091095 0.049698 -0.055091 |
| 368.2 | A | 0.4097 | 3.339528 3.426249 3.449498 0.087235 0.051253 -0.054359 | 3.334661 3.427117 3.447997 0.088436 0.049258 -0.053339 |
| 370.7 | A | 0.3816 | 3.327143 3.426952 3.453211 0.084664 0.050883 -0.052374 | 3.346784 3.426407 3.443892 0.090424 0.049512 -0.055565 |
| 377.3 | A | 0.3520 | 3.338070 3.428453 3.447579 0.088782 0.050432 -0.054310 | 3.335696 3.425638 3.448990 0.086247 0.050231 -0.053386 |
| 382.7 | A | 0.2627 | 3.335034 3.426966 3.450918 0.086342 0.050946 -0.052896 | 3.338340 3.426303 3.446380 0.089047 0.049744 -0.054645 |
| 397.6 | A | 0.3618 | 3.338803 3.426695 3.450851 0.085027 0.049862 -0.054725 | 3.335280 3.427279 3.447181 0.090354 0.050699 -0.052909 |
| 400.3 | A | 0.3916 | 3.337616 3.424584 3.448271 0.085001 0.049304 -0.054796 | 3.336781 3.429230 3.449890 0.090596 0.051378 -0.052830 |
| 404.4 | A | 0.2805 | 3.340386 3.425764 3.449812 0.083497 0.049143 -0.056287 | 3.333062 3.427730 3.447375 0.091991 0.051496 -0.051297 |
| 410.0 | A | 0.3178 | 3.330435 3.432566 3.446436 0.094761 0.052062 -0.050139 | 3.343031 3.420685 3.450604 0.080661 0.048527 -0.057453 |
| 415.6 | A | 0.2627 | 3.337997 3.427223 3.449334 0.086161 0.049522 -0.054386 | 3.334992 3.426253 3.447549 0.089342 0.050864 -0.053301 |
| 418.8 | A | 0.4235 | 3.336626 3.429692 3.449203 0.086423 0.049815 -0.054472 | 3.336594 3.425049 3.447357 0.089121 0.050240 -0.052914 |
| 426.0 | A | 0.4145 | 3.339729 3.426708 3.450602 0.085644 0.049156 -0.054096 | 3.335435 3.428033 3.448099 0.089868 0.051481 -0.053107 |
| 426.4 | A | 0.3008 | 3.336385 3.424806 3.447892 0.087816 0.049924 -0.053617 | 3.337159 3.428182 3.449465 0.087602 0.050791 -0.053984 |
| 431.5 | A | 0.4933 | 3.337402 3.430127 3.447847 0.090107 0.049353 -0.051301 | 3.337558 3.424818 3.451216 0.086140 0.051289 -0.056217 |
| 436.6 | A | 0.4058 | 3.338801 3.424044 3.451062 0.086597 0.050843 -0.053157 | 3.335601 3.429663 3.447209 0.088916 0.049888 -0.054336 |
| 439.2 | A | 0.4577 | 3.336281 3.425399 3.451825 0.088628 0.052412 -0.050898 | 3.338041 3.428555 3.445652 0.086645 0.048549 -0.056448 |
| 452.3 | A | 0.3735 | 3.337731 3.427252 3.449072 0.087776 0.047978 -0.051495 | 3.337413 3.427432 3.449887 0.087531 0.052869 -0.056293 |
| 456.5 | A | 0.4039 | 3.335660 3.427091 3.451334 0.087750 0.050994 -0.052431 | 3.338875 3.427438 3.446920 0.087843 0.049466 -0.055007 |
| 472.1 | A | 0.3736 | 3.335772 3.429794 3.448729 0.088929 0.050023 -0.053315 | 3.338820 3.424702 3.449428 0.086573 0.050439 -0.054346 |
| 474.0 | A | 0.5145 | 3.336084 3.427208 3.447477 0.085834 0.048699 -0.054904 | 3.339035 3.429544 3.450717 0.089138 0.051204 -0.053400 |
| 485.5 | A | 0.5655 | 3.336951 3.425849 3.448887 0.086039 0.049916 -0.053828 | 3.339663 3.430073 3.451043 0.089071 0.050665 -0.053163 |
| 493.7 | A | 0.4346 | 3.337658 3.425963 3.449831 0.087131 0.049399 -0.054523 | 3.338166 3.429277 3.449788 0.088243 0.050820 -0.053107 |
| 497.5 | A | 0.4197 | 3.336412 3.427119 3.449996 0.086942 0.050270 -0.053680 | 3.339061 3.427734 3.449144 0.088301 0.050330 -0.053213 |
| 501.1 | A | 0.4095 | 3.336227 3.426126 3.447741 0.087238 0.050072 -0.053586 | 3.338755 3.429117 3.451308 0.088141 0.050832 -0.053854 |
| 509.7 | A | 0.4816 | 3.339713 3.429445 3.452011 0.088267 0.051736 -0.052980 | 3.336522 3.426584 3.447414 0.087227 0.048718 -0.054688 |
| 521.2 | A | 0.3937 | 3.337409 3.422915 3.449181 0.086483 0.049362 -0.053407 | 3.337942 3.431951 3.450126 0.089441 0.051436 -0.054163 |
| 524.0 | A | 0.3947 | 3.338251 3.428485 3.451044 0.089050 0.052012 -0.053388 | 3.336862 3.426701 3.448175 0.086900 0.048638 -0.054232 |
| 529.8 | A | 0.3434 | 3.337059 3.429082 3.449050 0.089140 0.052608 -0.052583 | 3.337283 3.425119 3.449411 0.086305 0.047873 -0.055234 |
| 535.2 | A | 0.4005 | 3.337257 3.422254 3.448552 0.084090 0.049086 -0.054247 | 3.337772 3.432973 3.450114 0.091550 0.051349 -0.052927 |
| 550.1 | A | 0.4676 | 3.337520 3.431249 3.451152 0.088405 0.050163 -0.052845 | 3.338933 3.425195 3.448845 0.087079 0.050080 -0.054301 |
| 563.9 | A | 0.4195 | 3.337542 3.431202 3.451158 0.088934 0.050449 -0.052550 | 3.337575 3.424426 3.448231 0.086717 0.049953 -0.054880 |
| 579.1 | A | 0.3040 | 3.334063 3.425329 3.448324 0.087490 0.051918 -0.053180 | 3.340758 3.428560 3.450142 0.088060 0.048665 -0.054348 |
| 584.1 | A | 0.3055 | 3.340268 3.428623 3.452960 0.086702 0.049221 -0.053762 | 3.334494 3.425304 3.445385 0.088557 0.051371 -0.053833 |
| 594.3 | A | 0.3487 | 3.334604 3.429882 3.455044 0.086392 0.050144 -0.052801 | 3.340169 3.424598 3.443178 0.088587 0.050280 -0.055636 |
| 608.6 | A | 0.3335 | 3.338162 3.428800 3.446978 0.090545 0.050590 -0.053993 | 3.336658 3.425888 3.451906 0.085161 0.050163 -0.053646 |
| 615.5 | A | 0.2763 | 3.331803 3.425229 3.446423 0.088691 0.051865 -0.052928 | 3.342345 3.428288 3.451508 0.086650 0.048560 -0.054652 |
| 634.6 | A | 0.3361 | 3.332524 3.427181 3.454171 0.085302 0.052103 -0.051341 | 3.342062 3.427343 3.444396 0.090168 0.048326 -0.056492 |
| 695.8 | A | 0.1862 | 3.335873 3.425925 3.448208 0.087177 0.050426 -0.053611 | 3.337194 3.426667 3.448642 0.088185 0.050134 -0.054069 |
| 709.5 | A | 0.2692 | 3.337494 3.426602 3.446605 0.088236 0.049811 -0.054476 | 3.335750 3.426230 3.450390 0.087031 0.050639 -0.053261 |
| 718.2 | A | 0.2956 | 3.335150 3.426302 3.450104 0.087097 0.051317 -0.052725 | 3.337956 3.426260 3.446810 0.088312 0.049113 -0.055003 |
| 723.1 | A | 0.2805 | 3.337079 3.426266 3.446973 0.088880 0.050617 -0.054240 | 3.336135 3.426238 3.450016 0.086710 0.050055 -0.053156 |
| 730.2 | A | 0.3216 | 3.336293 3.427762 3.448632 0.088420 0.050157 -0.053278 | 3.336921 3.424850 3.448302 0.086904 0.050354 -0.054380 |
| 742.1 | A | 0.3344 | 3.337454 3.422030 3.449681 0.085102 0.050248 -0.054905 | 3.335698 3.430749 3.447278 0.090414 0.050247 -0.052769 |
| 744.3 | A | 0.3745 | 3.336627 3.423615 3.452268 0.086268 0.047543 -0.055040 | 3.336154 3.428979 3.444501 0.089067 0.052680 -0.052739 |
| 752.5 | A | 0.2885 | 3.334433 3.427023 3.449039 0.086876 0.053129 -0.052339 | 3.338553 3.425098 3.447573 0.088265 0.047321 -0.055636 |
| 755.2 | A | 0.2825 | 3.335672 3.424070 3.448957 0.086988 0.049188 -0.054172 | 3.337324 3.428375 3.447677 0.088052 0.051356 -0.053744 |
| 762.6 | A | 0.3731 | 3.337489 3.426778 3.448974 0.088475 0.050515 -0.053467 | 3.335721 3.425982 3.448031 0.087007 0.049948 -0.054331 |
| 765.9 | A | 0.2921 | 3.339250 3.426746 3.443803 0.090401 0.050681 -0.054810 | 3.333813 3.425633 3.452971 0.085015 0.049993 -0.052939 |
| 773.8 | A | 0.3856 | 3.336017 3.428636 3.449175 0.086497 0.052203 -0.053413 | 3.337343 3.424064 3.447774 0.088952 0.048329 -0.054334 |
| 784.1 | A | 0.3177 | 3.330446 3.425916 3.452840 0.084701 0.051990 -0.051838 | 3.342545 3.426675 3.443619 0.090533 0.048545 -0.056111 |
| 791.6 | A | 0.3552 | 3.337112 3.424302 3.447678 0.087270 0.049987 -0.054539 | 3.336222 3.429128 3.449486 0.088429 0.050918 -0.053232 |
| 797.6 | A | 0.2565 | 3.336317 3.427564 3.447131 0.088419 0.049151 -0.054009 | 3.337220 3.425341 3.450104 0.087059 0.051376 -0.053732 |
| 798.8 | A | 0.3072 | 3.337612 3.427950 3.449914 0.087278 0.050042 -0.054268 | 3.336000 3.425197 3.447626 0.088048 0.050545 -0.053514 |
| 811.1 | A | 0.3889 | 3.336180 3.427117 3.449042 0.088774 0.050227 -0.052412 | 3.338374 3.425581 3.448883 0.086109 0.050562 -0.055521 |
| 816.0 | A | 0.2439 | 3.336805 3.427534 3.449249 0.089048 0.050112 -0.053432 | 3.336396 3.425947 3.448153 0.086419 0.050446 -0.054417 |
| 819.5 | A | 0.2832 | 3.337723 3.428700 3.448623 0.088705 0.050709 -0.053959 | 3.335905 3.424907 3.449107 0.086806 0.049913 -0.053741 |
| 822.3 | A | 0.2712 | 3.335209 3.422854 3.447147 0.086397 0.048571 -0.055057 | 3.339145 3.431148 3.450478 0.089417 0.052244 -0.052533 |
| 827.8 | A | 0.2643 | 3.335654 3.426230 3.448868 0.088406 0.049044 -0.053851 | 3.337581 3.427252 3.448539 0.086572 0.051447 -0.054251 |
| 845.2 | A | 0.3515 | 3.337479 3.426597 3.450471 0.088623 0.050477 -0.052837 | 3.336315 3.427475 3.448345 0.087197 0.050236 -0.054896 |
| 873.9 | A | 0.1689 | 3.336920 3.427088 3.448378 0.087399 0.051029 -0.054257 | 3.336136 3.425580 3.448585 0.088046 0.049525 -0.053483 |
| 883.7 | A | 0.1778 | 3.336336 3.426312 3.448408 0.087501 0.049783 -0.054063 | 3.336776 3.426471 3.448913 0.087860 0.050832 -0.053683 |

So the Raman tensors, in Å²/√amu, are as follows, with one for each partner of a degenerate mode.

| cm⁻¹ | Symmetry | xx | yy | zz | yz | xz | xy |
| --- | --- | --- | --- | --- | --- | --- | --- |
| 77.6 | A | 0.020 | 0.032 | -0.054 | 0.012 | -0.012 | 0.004 |
| 91.1 | A | 0.001 | -0.031 | 0.059 | 0.039 | -0.030 | 0.012 |
| 96.4 | A | 0.075 | -0.057 | 0.013 | -0.057 | 0.068 | -0.051 |
| 105.1 | A | -0.178 | 0.060 | 0.093 | 0.166 | -0.178 | -0.026 |
| 111.1 | A | 0.092 | -0.113 | 0.108 | 0.141 | -0.048 | 0.038 |
| 117.5 | A | -0.313 | -0.587 | -0.283 | -0.122 | -0.259 | -0.008 |
| 119.9 | A | -0.030 | -0.338 | 0.001 | -0.039 | -0.027 | 0.037 |
| 125.4 | A | 0.051 | -0.230 | 0.118 | -0.023 | 0.076 | 0.058 |
| 136.1 | A | -0.048 | -0.088 | -0.026 | -0.011 | -0.083 | -0.024 |
| 140.5 | A | -0.100 | -0.050 | 0.005 | -0.134 | -0.107 | -0.036 |
| 145.1 | A | -0.108 | 0.200 | -0.064 | -0.035 | 0.097 | 0.036 |
| 154.7 | A | 0.112 | -0.165 | -0.277 | -0.038 | 0.034 | 0.011 |
| 159.2 | A | 0.096 | 0.088 | 0.155 | 0.027 | 0.003 | -0.128 |
| 164.8 | A | -0.082 | -0.064 | 0.014 | -0.111 | -0.003 | -0.027 |
| 166.2 | A | 0.115 | 0.135 | 0.202 | 0.141 | 0.031 | -0.104 |
| 170.3 | A | -0.007 | -0.075 | 0.114 | -0.078 | -0.047 | -0.062 |
| 178.9 | A | 0.145 | 0.018 | 0.050 | -0.053 | 0.095 | -0.025 |
| 182.0 | A | 0.034 | 0.312 | 0.081 | 0.105 | 0.016 | -0.012 |
| 194.7 | A | -0.097 | 0.384 | 0.055 | 0.165 | -0.020 | 0.033 |
| 203.5 | A | -0.027 | 0.137 | 0.040 | 0.190 | 0.063 | 0.092 |
| 204.6 | A | 0.153 | -0.117 | 0.057 | -0.051 | 0.101 | 0.064 |
| 220.4 | A | -0.052 | 0.272 | 0.095 | 0.141 | 0.068 | 0.049 |
| 223.9 | A | -0.013 | 0.027 | -0.004 | -0.027 | 0.032 | 0.056 |
| 226.8 | A | -0.329 | -0.193 | -0.109 | 0.203 | -0.268 | 0.166 |
| 235.2 | A | 0.183 | -0.036 | -0.083 | 0.072 | 0.031 | 0.064 |
| 239.6 | A | 0.046 | 0.353 | 0.104 | 0.162 | 0.079 | 0.068 |
| 243.2 | A | -0.035 | 0.172 | -0.089 | 0.063 | -0.095 | -0.058 |
| 248.8 | A | -0.007 | 0.389 | 0.081 | 0.221 | 0.036 | 0.122 |
| 254.0 | A | -0.255 | 0.392 | 0.141 | 0.483 | 0.044 | -0.003 |
| 256.5 | A | 0.183 | 0.192 | -0.145 | -0.154 | -0.053 | 0.177 |
| 268.3 | A | 0.052 | 0.257 | -0.024 | -0.002 | 0.002 | 0.140 |
| 272.0 | A | 0.148 | -0.056 | -0.010 | -0.271 | 0.066 | 0.049 |
| 273.6 | A | -0.095 | 0.122 | -0.071 | 0.176 | -0.061 | 0.128 |
| 277.2 | A | -0.191 | 0.027 | 0.000 | 0.032 | 0.023 | 0.016 |
| 285.1 | A | -0.508 | 0.073 | 0.139 | 0.000 | -0.047 | 0.037 |
| 289.1 | A | 0.009 | 0.051 | -0.028 | 0.091 | 0.008 | -0.027 |
| 290.0 | A | 0.333 | -0.042 | -0.133 | 0.096 | -0.020 | 0.125 |
| 294.0 | A | -0.031 | 0.181 | 0.225 | -0.042 | 0.072 | 0.127 |
| 294.3 | A | -0.209 | -0.062 | -0.044 | 0.107 | 0.003 | 0.056 |
| 298.1 | A | -0.029 | 0.597 | 0.218 | -0.082 | -0.081 | 0.055 |
| 300.6 | A | 0.412 | 0.239 | 0.035 | 0.131 | -0.060 | 0.031 |
| 306.1 | A | -0.374 | 0.411 | 0.256 | -0.157 | -0.076 | 0.079 |
| 309.3 | A | 0.315 | 0.049 | 0.133 | -0.079 | 0.006 | -0.052 |
| 313.8 | A | -0.492 | 0.098 | 0.346 | -0.192 | 0.080 | 0.137 |
| 318.2 | A | 0.022 | -0.143 | -0.187 | -0.020 | 0.019 | -0.018 |
| 321.8 | A | -0.080 | -0.320 | -0.125 | 0.006 | -0.021 | 0.034 |
| 326.4 | A | 0.246 | -0.050 | 0.329 | 0.184 | 0.013 | 0.211 |
| 329.1 | A | 0.266 | -0.667 | -0.198 | 0.052 | 0.156 | -0.146 |
| 333.7 | A | 0.683 | 0.035 | 0.434 | 0.161 | 0.075 | 0.272 |
| 337.6 | A | -0.158 | -0.725 | -0.580 | -0.108 | 0.327 | -0.148 |
| 342.5 | A | -0.168 | 0.142 | 0.034 | -0.325 | 0.106 | -0.042 |
| 344.9 | A | 0.210 | -0.300 | -0.111 | 0.094 | 0.016 | 0.064 |
| 349.0 | A | 0.530 | 0.205 | 0.448 | -0.212 | 0.001 | 0.012 |
| 351.9 | A | 0.027 | 0.199 | 0.315 | -0.033 | 0.239 | 0.113 |
| 357.5 | A | -0.816 | -0.451 | -0.082 | -0.089 | -0.002 | 0.113 |
| 361.0 | A | -0.347 | -0.440 | -0.386 | 0.214 | -0.018 | 0.062 |
| 366.0 | A | -0.048 | 0.361 | 0.605 | -0.346 | 0.069 | 0.146 |
| 368.2 | A | 0.227 | -0.040 | 0.070 | -0.056 | 0.094 | -0.047 |
| 370.7 | A | -0.983 | 0.027 | 0.466 | -0.287 | 0.069 | 0.161 |
| 377.3 | A | 0.129 | 0.153 | -0.077 | 0.138 | 0.010 | -0.051 |
| 382.7 | A | -0.240 | 0.048 | 0.330 | -0.197 | 0.089 | 0.129 |
| 397.6 | A | 0.186 | -0.031 | 0.194 | -0.285 | -0.045 | -0.095 |
| 400.3 | A | 0.041 | -0.227 | -0.079 | -0.272 | -0.101 | -0.095 |
| 404.4 | A | 0.499 | -0.134 | 0.166 | -0.579 | -0.160 | -0.339 |
| 410.0 | A | -0.757 | 0.714 | -0.250 | 0.847 | 0.212 | 0.440 |
| 415.6 | A | 0.218 | 0.071 | 0.130 | -0.233 | -0.099 | -0.079 |
| 418.8 | A | 0.001 | 0.209 | 0.083 | -0.121 | -0.019 | -0.070 |
| 426.0 | A | 0.198 | -0.061 | 0.115 | -0.196 | -0.106 | -0.044 |
| 426.4 | A | -0.049 | -0.214 | -0.100 | 0.015 | -0.053 | 0.024 |
| 431.5 | A | -0.006 | 0.206 | -0.130 | 0.154 | -0.075 | 0.190 |
| 436.6 | A | 0.151 | -0.264 | 0.181 | -0.108 | 0.045 | 0.055 |
| 439.2 | A | -0.073 | -0.132 | 0.258 | 0.084 | 0.161 | 0.231 |
| 452.3 | A | 0.016 | -0.009 | -0.042 | 0.013 | -0.252 | 0.243 |
| 456.5 | A | -0.152 | -0.016 | 0.209 | -0.005 | 0.072 | 0.122 |
| 472.1 | A | -0.156 | 0.260 | -0.036 | 0.121 | -0.023 | 0.049 |
| 474.0 | A | -0.110 | -0.087 | -0.120 | -0.124 | -0.095 | -0.056 |
| 485.5 | A | -0.092 | -0.143 | -0.073 | -0.104 | -0.026 | -0.022 |
| 493.7 | A | -0.022 | -0.146 | 0.002 | -0.050 | -0.062 | -0.062 |
| 497.5 | A | -0.121 | -0.028 | 0.039 | -0.063 | -0.004 | -0.021 |
| 501.1 | A | -0.118 | -0.139 | -0.166 | -0.042 | -0.036 | 0.011 |
| 509.7 | A | 0.127 | 0.113 | 0.182 | 0.040 | 0.120 | 0.067 |
| 521.2 | A | -0.026 | -0.438 | -0.046 | -0.141 | -0.101 | 0.036 |
| 524.0 | A | 0.067 | 0.086 | 0.139 | 0.104 | 0.161 | 0.039 |
| 529.8 | A | -0.012 | 0.220 | -0.020 | 0.159 | 0.263 | 0.146 |
| 535.2 | A | -0.025 | -0.511 | -0.074 | -0.357 | -0.108 | -0.061 |
| 550.1 | A | -0.058 | 0.247 | 0.094 | 0.055 | 0.005 | 0.060 |
| 563.9 | A | -0.002 | 0.308 | 0.133 | 0.102 | 0.021 | 0.105 |
| 579.1 | A | -0.421 | -0.203 | -0.114 | -0.039 | 0.205 | 0.077 |
| 584.1 | A | 0.361 | 0.207 | 0.473 | -0.116 | -0.134 | 0.004 |
| 594.3 | A | -0.305 | 0.289 | 0.650 | -0.120 | -0.009 | 0.156 |
| 608.6 | A | 0.086 | 0.167 | -0.282 | 0.310 | 0.024 | -0.021 |
| 615.5 | A | -0.729 | -0.211 | -0.352 | 0.142 | 0.227 | 0.116 |
| 634.6 | A | -0.542 | -0.009 | 0.555 | -0.276 | 0.218 | 0.295 |
| 695.8 | A | -0.135 | -0.076 | -0.045 | -0.101 | 0.031 | 0.046 |
| 709.5 | A | 0.124 | 0.026 | -0.269 | 0.083 | -0.060 | -0.085 |
| 718.2 | A | -0.181 | 0.003 | 0.213 | -0.074 | 0.142 | 0.145 |
| 723.1 | A | 0.064 | 0.002 | -0.207 | 0.147 | 0.038 | -0.075 |
| 730.2 | A | -0.037 | 0.173 | 0.020 | 0.090 | -0.011 | 0.065 |
| 742.1 | A | 0.100 | -0.498 | 0.137 | -0.303 | 0.001 | -0.123 |
| 744.3 | A | 0.024 | -0.274 | 0.396 | -0.143 | -0.261 | -0.117 |
| 752.5 | A | -0.273 | 0.127 | 0.097 | -0.093 | 0.385 | 0.217 |
| 755.2 | A | -0.112 | -0.291 | 0.087 | -0.069 | -0.146 | -0.031 |
| 762.6 | A | 0.090 | 0.041 | 0.048 | 0.075 | 0.028 | 0.044 |
| 765.9 | A | 0.355 | 0.073 | -0.599 | 0.352 | 0.044 | -0.123 |
| 773.8 | A | -0.066 | 0.226 | 0.069 | -0.121 | 0.193 | 0.046 |
| 784.1 | A | -0.727 | -0.046 | 0.554 | -0.350 | 0.206 | 0.256 |
| 791.6 | A | 0.048 | -0.259 | -0.097 | -0.063 | -0.050 | -0.069 |
| 797.6 | A | -0.067 | 0.165 | -0.221 | 0.103 | -0.165 | -0.021 |
| 798.8 | A | 0.100 | 0.171 | 0.142 | -0.047 | -0.033 | -0.047 |
| 811.1 | A | -0.108 | 0.075 | 0.008 | 0.130 | -0.016 | 0.152 |
| 816.0 | A | 0.032 | 0.124 | 0.086 | 0.203 | -0.023 | 0.079 |
| 819.5 | A | 0.123 | 0.256 | -0.033 | 0.125 | 0.052 | -0.014 |
| 822.3 | A | -0.277 | -0.584 | -0.235 | -0.215 | -0.258 | -0.176 |
| 827.8 | A | -0.139 | -0.074 | 0.024 | 0.134 | -0.177 | 0.026 |
| 845.2 | A | 0.063 | -0.048 | 0.115 | 0.080 | 0.014 | 0.111 |
| 873.9 | A | 0.089 | 0.170 | -0.023 | -0.071 | 0.170 | -0.090 |
| 883.7 | A | -0.047 | -0.017 | -0.054 | -0.040 | -0.116 | -0.041 |

## The lines of a powder

A powder sees only a tensor's mean a and its anisotropy γ, summed in squares over any partners. The activity, here for each primitive cell, is 45a² + 7γ², and the depolarisation ratio is 3γ²/(45a² + 4γ²), which is 0.75 unless the mode keeps the whole symmetry. For the strongest line, at 117 cm⁻¹ (A), a² = 0.1556 and γ² = 0.3298 Å⁴/amu, so 45a² + 7γ² = 9.31. A line's area is the activity times (ν₀ − ν)⁴ (n + 1)/ν, where ν₀ is the laser's 18,797 cm⁻¹ and n is the mode's occupation, here 1.321 at 300 K. These modes include polar ones. Light that is sent straight back makes a wave along its own path, whose field mixes those modes and moves some of their scattering to other frequencies. So the waves were found for 300 directions, and each one's scattering was shared among the modes that it is made of, with a weight of 1/(1 + (Δ/15 cm⁻¹)⁴) for its distance Δ from each. That usually lowers a polar line's activity, and mixing can raise it. The depolarisation ratios are those of the plain tensors. For this line the activity that is seen becomes 6.42. As the share of the light that is sent straight back, this line's is 18.8 × 10⁻⁹ per cm and steradian.

| cm⁻¹ | Symmetry | a² | γ² | Activity (Å⁴/amu) | Activity seen | Depolarisation | Area (strongest = 100) | Kinetic energy and motion |
| --- | --- | --- | --- | --- | --- | --- | --- | --- |
| 77.6 | A | 0 | 0.0074 | 0.0516 | 0.0518 | 0.75 | 1.7 | Ce 71% |
| 91.1 | A | 0.0001 | 0.0139 | 0.101 | 0.140 | 0.70 | 3.4 | Ce 45%, Sc 26%, O 22% |
| 96.4 | A | 0.0001 | 0.0442 | 0.314 | 0.259 | 0.73 | 5.7 | Ce 72% |
| 105.1 | A | 0.0001 | 0.246 | 1.73 | 1.73 | 0.75 | 32.9 | Ce 52%, O 27% |
| 111.1 | A | 0.0008 | 0.117 | 0.854 | 1.40 | 0.69 | 24.0 | Sc 42%, O 35% |
| 117.5 | A | 0.156 | 0.330 | 9.31 | 6.42 | 0.12 | 100.0 | Sc 41%, O 33%, Ce 20% |
| 119.9 | A | 0.0149 | 0.116 | 1.48 | 2.58 | 0.31 | 38.7 | Ce 38%, O 27%, Sc 27% |
| 125.4 | A | 0.0004 | 0.131 | 0.934 | 1.35 | 0.72 | 18.8 | Ce 68%, O 16% |
| 136.1 | A | 0.0030 | 0.0257 | 0.313 | 0.326 | 0.33 | 3.9 | Ce 77% |
| 140.5 | A | 0.0023 | 0.101 | 0.808 | 0.784 | 0.60 | 8.9 | Ce 56%, Sc 20%, O 17% |
| 145.1 | A | 0.0001 | 0.119 | 0.834 | 0.778 | 0.74 | 8.4 | O 35%, Sc 30%, Al 19% |
| 154.7 | A | 0.0121 | 0.128 | 1.44 | 1.34 | 0.36 | 12.9 | Sc 35%, Ce 28%, O 22% |
| 159.2 | A | 0.0128 | 0.0552 | 0.961 | 0.795 | 0.21 | 7.3 | Sc 40%, O 31%, Ce 18% |
| 164.8 | A | 0.0019 | 0.0474 | 0.418 | 0.604 | 0.51 | 5.2 | Ce 34%, O 25%, Sc 25% |
| 166.2 | A | 0.0227 | 0.101 | 1.73 | 0.948 | 0.21 | 8.1 | O 39%, Ce 24%, Sc 21% |
| 170.3 | A | 0.0001 | 0.0640 | 0.453 | 0.518 | 0.73 | 4.2 | Sc 42%, O 35% |
| 178.9 | A | 0.0050 | 0.0504 | 0.579 | 0.806 | 0.35 | 6.1 | O 53%, Sc 24%, Al 16% |
| 182.0 | A | 0.0202 | 0.101 | 1.61 | 1.65 | 0.23 | 12.1 | O 43%, Al 23%, Sc 19% |
| 194.7 | A | 0.0130 | 0.268 | 2.46 | 2.06 | 0.49 | 13.5 | O 42%, Al 24%, Sc 23% |
| 203.5 | A | 0.0025 | 0.166 | 1.27 | 1.28 | 0.64 | 7.8 | O 50%, Al 31% |
| 204.6 | A | 0.0010 | 0.107 | 0.789 | 0.949 | 0.68 | 5.7 | O 52%, Al 26% |
| 220.4 | A | 0.0110 | 0.160 | 1.62 | 1.51 | 0.42 | 8.1 | O 52%, Sc 30%, Al 15% |
| 223.9 | A | 0 | 0.0160 | 0.112 | 0.607 | 0.74 | 3.2 | O 64%, Sc 19% |
| 226.8 | A | 0.0444 | 0.459 | 5.21 | 4.74 | 0.36 | 24.3 | Sc 37%, O 35%, Al 27% |
| 235.2 | A | 0.0005 | 0.0913 | 0.660 | 1.09 | 0.71 | 5.2 | O 54%, Sc 21%, Al 20% |
| 239.6 | A | 0.0280 | 0.191 | 2.60 | 1.90 | 0.28 | 8.9 | O 57%, Sc 25% |
| 243.2 | A | 0.0003 | 0.106 | 0.754 | 1.03 | 0.73 | 4.7 | O 54%, Sc 28% |
| 248.8 | A | 0.0238 | 0.324 | 3.34 | 4.98 | 0.41 | 22.0 | O 62%, Al 18%, Sc 16% |
| 254.0 | A | 0.0086 | 1.03 | 7.56 | 4.97 | 0.69 | 21.3 | O 55%, Al 22%, Sc 21% |
| 256.5 | A | 0.0059 | 0.284 | 2.25 | 2.56 | 0.61 | 10.8 | O 55%, Al 26% |
| 268.3 | A | 0.0090 | 0.122 | 1.26 | 1.18 | 0.41 | 4.6 | O 48%, Sc 32% |
| 272.0 | A | 0.0007 | 0.275 | 1.96 | 1.90 | 0.73 | 7.3 | O 59%, Sc 23%, Al 16% |
| 273.6 | A | 0.0002 | 0.196 | 1.38 | 1.72 | 0.74 | 6.6 | O 68% |
| 277.2 | A | 0.0030 | 0.0481 | 0.471 | 0.462 | 0.44 | 1.7 | O 69%, Al 20% |
| 285.1 | A | 0.0097 | 0.391 | 3.18 | 2.85 | 0.59 | 10.2 | O 62%, Al 19%, Sc 16% |
| 289.1 | A | 0.0001 | 0.0322 | 0.230 | 0.407 | 0.72 | 1.4 | O 65%, Sc 17% |
| 290.0 | A | 0.0028 | 0.259 | 1.93 | 1.85 | 0.67 | 6.5 | O 60%, Sc 19%, Al 16% |
| 294.0 | A | 0.0156 | 0.125 | 1.58 | 1.50 | 0.31 | 5.1 | O 65%, Sc 21% |
| 294.3 | A | 0.0111 | 0.0684 | 0.976 | 1.53 | 0.27 | 5.2 | O 63%, Sc 17%, Al 15% |
| 298.1 | A | 0.0687 | 0.347 | 5.52 | 5.69 | 0.23 | 19.0 | O 73% |
| 300.6 | A | 0.0523 | 0.172 | 3.55 | 2.68 | 0.17 | 8.8 | O 75% |
| 306.1 | A | 0.0096 | 0.628 | 4.83 | 4.51 | 0.64 | 14.5 | O 71%, Sc 16% |
| 309.3 | A | 0.0275 | 0.0827 | 1.81 | 1.68 | 0.16 | 5.3 | O 68% |
| 313.8 | A | 0.0003 | 0.742 | 5.20 | 5.25 | 0.75 | 16.3 | O 43%, Sc 33%, Al 22% |
| 318.2 | A | 0.0106 | 0.0398 | 0.754 | 0.897 | 0.19 | 2.7 | O 52%, Al 28%, Sc 19% |
| 321.8 | A | 0.0307 | 0.0538 | 1.76 | 1.70 | 0.10 | 5.1 | O 56%, Sc 23%, Al 19% |
| 326.4 | A | 0.0306 | 0.355 | 3.86 | 4.68 | 0.38 | 13.7 | O 79% |
| 329.1 | A | 0.0398 | 0.798 | 7.38 | 7.78 | 0.48 | 22.4 | O 73% |
| 333.7 | A | 0.147 | 0.637 | 11.1 | 10.3 | 0.21 | 29.0 | O 81% |
| 337.6 | A | 0.238 | 0.683 | 15.5 | 15.5 | 0.15 | 43.1 | O 83% |
| 342.5 | A | 0 | 0.429 | 3.01 | 2.99 | 0.75 | 8.1 | O 52%, Al 25%, Sc 22% |
| 344.9 | A | 0.0045 | 0.239 | 1.87 | 1.91 | 0.62 | 5.1 | O 77% |
| 349.0 | A | 0.156 | 0.221 | 8.55 | 6.32 | 0.08 | 16.7 | O 75%, Sc 17% |
| 351.9 | A | 0.0325 | 0.277 | 3.40 | 4.09 | 0.32 | 10.7 | O 84% |
| 357.5 | A | 0.202 | 0.467 | 12.4 | 13.7 | 0.13 | 35.0 | O 72% |
| 361.0 | A | 0.153 | 0.157 | 7.97 | 8.82 | 0.06 | 22.2 | O 69%, Sc 21% |
| 366.0 | A | 0.0936 | 0.762 | 9.55 | 6.94 | 0.32 | 17.1 | O 71%, Sc 18% |
| 368.2 | A | 0.0073 | 0.0965 | 1.00 | 1.46 | 0.41 | 3.6 | O 74%, Al 16% |
| 370.7 | A | 0.0266 | 2.00 | 15.2 | 13.7 | 0.65 | 33.2 | O 82% |
| 377.3 | A | 0.0047 | 0.113 | 1.00 | 2.25 | 0.51 | 5.3 | O 74%, Al 17% |
| 382.7 | A | 0.0021 | 0.433 | 3.13 | 2.48 | 0.71 | 5.7 | O 86% |
| 397.6 | A | 0.0135 | 0.326 | 2.89 | 2.72 | 0.51 | 6.0 | O 60%, Al 33% |
| 400.3 | A | 0.0078 | 0.334 | 2.69 | 3.11 | 0.59 | 6.7 | O 55%, Al 36% |
| 404.4 | A | 0.0313 | 1.73 | 13.5 | 12.2 | 0.62 | 26.1 | O 83% |
| 410.0 | A | 0.0096 | 4.54 | 32.2 | 31.9 | 0.73 | 67.0 | O 84% |
| 415.6 | A | 0.0195 | 0.228 | 2.47 | 2.24 | 0.38 | 4.6 | O 82% |
| 418.8 | A | 0.0096 | 0.0929 | 1.08 | 1.26 | 0.35 | 2.6 | O 70%, Al 17% |
| 426.0 | A | 0.0071 | 0.208 | 1.77 | 1.20 | 0.54 | 2.4 | O 72%, Al 21% |
| 426.4 | A | 0.0147 | 0.0324 | 0.887 | 1.07 | 0.12 | 2.1 | O 84% |
| 431.5 | A | 0.0005 | 0.283 | 2.00 | 1.88 | 0.73 | 3.7 | O 55%, Al 23%, Sc 21% |
| 436.6 | A | 0.0005 | 0.236 | 1.68 | 1.54 | 0.73 | 3.0 | O 65%, Al 22% |
| 439.2 | A | 0.0003 | 0.392 | 2.75 | 2.56 | 0.74 | 4.9 | O 47%, Sc 30%, Al 22% |
| 452.3 | A | 0.0001 | 0.369 | 2.59 | 2.63 | 0.75 | 4.8 | O 72%, Al 23% |
| 456.5 | A | 0.0002 | 0.159 | 1.12 | 1.12 | 0.74 | 2.0 | O 89% |
| 472.1 | A | 0.0005 | 0.190 | 1.36 | 1.31 | 0.73 | 2.3 | O 68%, Al 16%, Sc 15% |
| 474.0 | A | 0.0111 | 0.0830 | 1.08 | 1.16 | 0.30 | 2.0 | O 55%, Al 27%, Sc 18% |
| 485.5 | A | 0.0105 | 0.0398 | 0.750 | 0.505 | 0.19 | 0.8 | O 51%, Al 31%, Sc 18% |
| 493.7 | A | 0.0031 | 0.0492 | 0.482 | 0.495 | 0.44 | 0.8 | O 74%, Al 20% |
| 497.5 | A | 0.0013 | 0.0326 | 0.289 | 0.371 | 0.51 | 0.6 | O 70%, Al 20% |
| 501.1 | A | 0.0199 | 0.0112 | 0.976 | 1.05 | 0.04 | 1.7 | O 77%, Al 17% |
| 509.7 | A | 0.0198 | 0.0652 | 1.35 | 1.26 | 0.17 | 2.0 | O 73%, Al 16% |
| 521.2 | A | 0.0289 | 0.256 | 3.09 | 3.15 | 0.33 | 4.8 | O 72%, Al 20% |
| 524.0 | A | 0.0095 | 0.119 | 1.26 | 1.25 | 0.39 | 1.9 | O 75%, Al 17% |
| 529.8 | A | 0.0039 | 0.403 | 3.00 | 2.53 | 0.68 | 3.7 | O 76%, Al 18% |
| 535.2 | A | 0.0414 | 0.643 | 6.37 | 5.27 | 0.44 | 7.7 | O 64%, Al 22% |
| 550.1 | A | 0.0089 | 0.0898 | 1.03 | 1.15 | 0.35 | 1.6 | O 57%, Al 37% |
| 563.9 | A | 0.0215 | 0.138 | 1.93 | 1.51 | 0.27 | 2.0 | Al 51%, O 44% |
| 579.1 | A | 0.0605 | 0.222 | 4.28 | 3.91 | 0.18 | 5.1 | O 55%, Al 41% |
| 584.1 | A | 0.121 | 0.148 | 6.46 | 7.66 | 0.07 | 10.0 | O 54%, Al 42% |
| 594.3 | A | 0.0447 | 0.814 | 7.71 | 6.42 | 0.46 | 8.1 | Al 53%, O 45% |
| 608.6 | A | 0.0001 | 0.463 | 3.25 | 3.05 | 0.75 | 3.8 | O 62%, Al 34% |
| 615.5 | A | 0.185 | 0.470 | 11.6 | 10.8 | 0.14 | 13.1 | O 52%, Al 45% |
| 634.6 | A | 0 | 1.53 | 10.7 | 10.3 | 0.75 | 12.0 | O 54%, Al 44% |
| 695.8 | A | 0.0073 | 0.0465 | 0.653 | 0.801 | 0.27 | 0.8 | O 75%, Al 24%; stretches Al–O |
| 709.5 | A | 0.0016 | 0.178 | 1.32 | 1.28 | 0.68 | 1.3 | O 81%, Al 18%; stretches Al–O |
| 718.2 | A | 0.0001 | 0.257 | 1.80 | 0.715 | 0.75 | 0.7 | O 68%, Al 32%; stretches Al–O |
| 723.1 | A | 0.0022 | 0.147 | 1.13 | 0.966 | 0.64 | 1.0 | O 69%, Al 30%; stretches Al–O |
| 730.2 | A | 0.0027 | 0.0729 | 0.631 | 1.36 | 0.53 | 1.3 | O 69%, Al 30%; stretches Al–O |
| 742.1 | A | 0.0075 | 0.702 | 5.25 | 4.35 | 0.67 | 4.2 | O 65%, Al 35%; stretches Al–O |
| 744.3 | A | 0.0024 | 0.645 | 4.62 | 4.58 | 0.72 | 4.4 | O 67%, Al 33%; stretches Al–O |
| 752.5 | A | 0.0003 | 0.761 | 5.34 | 4.20 | 0.75 | 3.9 | O 67%, Al 33%; stretches Al–O |
| 755.2 | A | 0.0111 | 0.188 | 1.82 | 2.15 | 0.45 | 2.0 | O 73%, Al 27%; stretches Al–O |
| 762.6 | A | 0.0036 | 0.0269 | 0.349 | 1.46 | 0.30 | 1.3 | O 76%, Al 24%; stretches Al–O |
| 765.9 | A | 0.0033 | 1.14 | 8.16 | 6.40 | 0.73 | 5.9 | O 68%, Al 32%; stretches Al–O |
| 773.8 | A | 0.0059 | 0.226 | 1.85 | 1.92 | 0.58 | 1.7 | O 72%, Al 28%; stretches Al–O |
| 784.1 | A | 0.0053 | 1.92 | 13.7 | 11.7 | 0.73 | 10.4 | O 66%, Al 34%; stretches Al–O |
| 791.6 | A | 0.0106 | 0.104 | 1.21 | 2.14 | 0.35 | 1.9 | O 71%, Al 28%; stretches Al–O |
| 797.6 | A | 0.0017 | 0.228 | 1.67 | 1.41 | 0.69 | 1.2 | O 76%, Al 23%; stretches Al–O |
| 798.8 | A | 0.0190 | 0.0203 | 0.997 | 1.26 | 0.07 | 1.1 | O 75%, Al 25%; stretches Al–O |
| 811.1 | A | 0.0001 | 0.147 | 1.03 | 0.893 | 0.75 | 0.8 | O 70%, Al 29%; stretches Al–O |
| 816.0 | A | 0.0065 | 0.151 | 1.35 | 1.30 | 0.50 | 1.1 | O 74%, Al 25%; stretches Al–O |
| 819.5 | A | 0.0133 | 0.118 | 1.42 | 1.20 | 0.33 | 1.0 | O 81%, Al 19%; stretches Al–O |
| 822.3 | A | 0.133 | 0.540 | 9.78 | 10.0 | 0.20 | 8.4 | O 80%, Al 19%; stretches Al–O |
| 827.8 | A | 0.0040 | 0.170 | 1.37 | 1.37 | 0.59 | 1.1 | O 79%, Al 20%; stretches Al–O |
| 845.2 | A | 0.0019 | 0.0777 | 0.630 | 0.706 | 0.59 | 0.6 | O 71%, Al 27%; stretches Al–O |
| 873.9 | A | 0.0062 | 0.154 | 1.36 | 1.07 | 0.52 | 0.8 | O 80%, Al 20%; stretches Al–O |
| 883.7 | A | 0.0016 | 0.0513 | 0.429 | 0.370 | 0.56 | 0.3 | O 77%, Al 22%; stretches Al–O |

The Raman tensors are static ones, which hold for a laser well below the crystal's electronic transitions. On its k-mesh, r²SCAN+rVV10+U gives a gap of 3.21 eV and a smallest direct gap of 3.22 eV. The HSE06 run for the field gives a gap of 3.60 eV on its own mesh. The laser's 2.33 eV is 0.88 eV below the smallest calculated gap, where the approach to resonance can already strengthen some lines more than others.

These gaps are only a guide to where absorption starts, since semilocal functionals tend to make gaps too small, a k-mesh can miss the band edges, and excitons are left out. The modes' frequencies and symmetries don't depend on the laser, but the strengths are those of scattering far from resonance, and a spectrum measured with this laser may have different ones.

A band gap doesn't give the energies of any transitions within the f shell of Ce, which can lie below it. One near the laser's energy could change the lines' strengths.

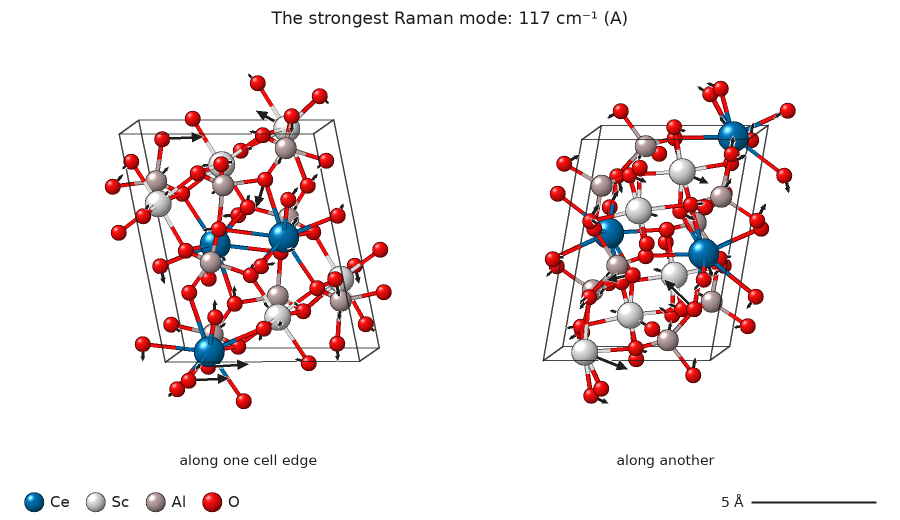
The strongest Raman mode of polymorph F1 of Ce3Sc5Al8O24, at 117 cm⁻¹ (A). Its kinetic energy and motion: Sc 41%, O 33%, Ce 20%. The arrows give the atoms' displacements, much enlarged and seen along two edges of the cell. Those under 15% of the largest are left out.

With each line a Lorentzian of 6 cm⁻¹, an assumed width, the spectrum's peaks are as follows, in % of the tallest.

| cm⁻¹ | Height |
| --- | --- |
| 78 | 2.7 |
| 106 | 34.9 |
| 118 | 100.0 |
| 141 | 13.2 |
| 144 | 12.3 |
| 155 | 14.6 |
| 166 | 13.8 |
| 182 | 13.7 |
| 195 | 12.8 |
| 204 | 12.4 |
| 227 | 22.8 |
| 240 | 13.8 |
| 249 | 24.5 |
| 254 | 26.8 |
| 272 | 14.0 |
| 286 | 13.6 |
| 298 | 25.8 |
| 306 | 20.5 |
| 314 | 20.1 |
| 330 | 36.1 |
| 337 | 48.6 |
| 350 | 28.2 |
| 358 | 42.2 |
| 370 | 36.0 |
| 382 | 10.2 |
| 410 | 56.9 |
| 426 | 7.6 |
| 431 | 6.7 |
| 438 | 7.1 |
| 452 | 5.2 |
| 473 | 3.6 |
| 486 | 1.4 |
| 501 | 2.2 |
| 510 | 2.4 |
| 522 | 5.3 |
| 530 | 5.2 |
| 535 | 7.0 |
| 550 | 1.9 |
| 564 | 2.2 |
| 584 | 9.3 |
| 594 | 7.3 |
| 610 | 5.1 |
| 616 | 10.7 |
| 634 | 9.4 |
| 696 | 0.9 |
| 710 | 1.3 |
| 719 | 1.2 |
| 723 | 1.4 |
| 730 | 1.7 |
| 744 | 6.3 |
| 753 | 4.9 |
| 766 | 5.7 |
| 774 | 2.8 |
| 784 | 8.5 |
| 798 | 2.6 |
| 822 | 7.2 |
| 845 | 0.7 |
| 874 | 0.7 |
| 884 | 0.3 |

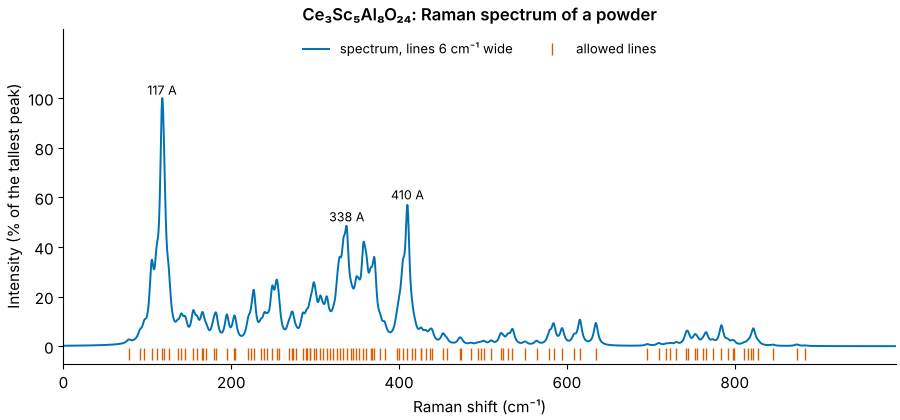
The Stokes Raman spectrum of a powder of polymorph F1 of Ce3Sc5Al8O24, for a laser at 532 nm and 300 K, with resonance left out, with an assumed width of 6 cm⁻¹. The ticks mark every real line that symmetry allows.

## Error bars

Strong modes were repeated from a mesh of 3×3×3, which returned:

| cm⁻¹ | Symmetry | Q | At +Q | At −Q |
| --- | --- | --- | --- | --- |
| 410.0 | A | 0.3178 | 3.331389 3.439834 3.449677 0.093663 0.051460 -0.050429 | 3.343982 3.427903 3.453857 0.079506 0.047913 -0.057753 |
| 117.5 | A | 0.3728 | 3.334425 3.428028 3.448897 0.085479 0.047119 -0.054075 | 3.340539 3.439507 3.454445 0.087818 0.052178 -0.053914 |

For the mode at 410 cm⁻¹ (A), the tensor above, which is averaged over the symmetry, has a summed square of 3.057 Å⁴/amu. Times (8πQ/V)², with V = 479.97 Å³, that is 0.0008466 for the change in ε∞. The repeat gives 0.0008515, which differs by 1%, rounded up. For the mode at 117 cm⁻¹ (A), the tensor above, which is averaged over the symmetry, has a summed square of 0.6867 Å⁴/amu. Times (8πQ/V)², with V = 479.97 Å³, that is 0.0002617 for the change in ε∞. The repeat gives 0.0002623, which differs by 1%, rounded up. The areas are uncertain by about as much.

The error bars are numerical, and rounded up. They leave out the functional's own error, which is usually the larger, and all effects of temperature.

```
Our DFT code, HSE06 with spin, ε∞ of a frozen mode: 40 atoms (P1 at rest), 3×2×2 k-points, 500 eV, 3.7 min (median of 234 runs) on one NVIDIA GB200 GPU
Our DFT code, HSE06 with spin, ε∞ of a frozen mode, from a finer mesh: 40 atoms (P1 at rest), 3×3×3 k-points, 500 eV, 6.8 min (median of 4 runs) on one NVIDIA GB200 GPU
```

## Limits

The polarisability is the static one. Widths are assumed, and overtones and longitudinal lines are left out.
